# Growing a film: the amorphous limit and substrates: Lu9Nb2Tl, polymorph F3

Lu9Nb2Tl is treated as an alloy, with no charges.

Five copies of S1, of 96 atoms each, were melted in the learned potential at 2500 K, which is superheated and no melting point, and held there for 8 ps. Each liquid was relaxed as it stood, and also cooled from 1875 to 500 K at 43 K/ps and then relaxed.

To melt it, the crystal was expanded and heated in steps. The slowest element's mean square displacement in each step, as the median of the five, and then in each held liquid over its second half:
```
1200 K  0.57 Å²
1600 K  2.30 Å²
2000 K  2.18 Å²
2500 K  4.06 Å²
in the liquids: 9.9 9.2 10.1 10.6 12.8 Å²
```

Energies in meV/atom at 0 K. Strongest Bragg peak (S1 has 1.00; above 0.5 not counted as a glass).
```
melt  quench   E - E(S1)  V/V(S1)  Bragg peak
   1  at once     +132.3     1.01        0.23
   2  at once     +131.4     1.01        0.35
   3  at once     +134.8     1.02        0.27
   4  at once     +150.6     1.02        0.17
   5  at once     +131.4     1.01        0.25
   1  cooled      +128.5     1.01        0.15
   2  cooled      +120.4     1.01        0.28
   3  cooled       +95.3     1.00        0.73  crystallised, left out
   4  cooled       +98.1     1.01        0.51  crystallised, left out
   5  cooled      +136.2     1.02        0.26
at once: 5 glasses, lowest +131.4, mean +136.1, standard deviation 8.2
cooled: 3 glasses, lowest +120.4, mean +128.4, standard deviation 7.9
```

The samples are small and were cooled in picoseconds, so a real amorphous film would lie lower, and the limit is an upper bound. The standard deviation is between melts, and leaves out the error of the potential. Only lattices were compared, with nothing calculated of the interface or of reactions at it. Matches in large cells often arise by chance.

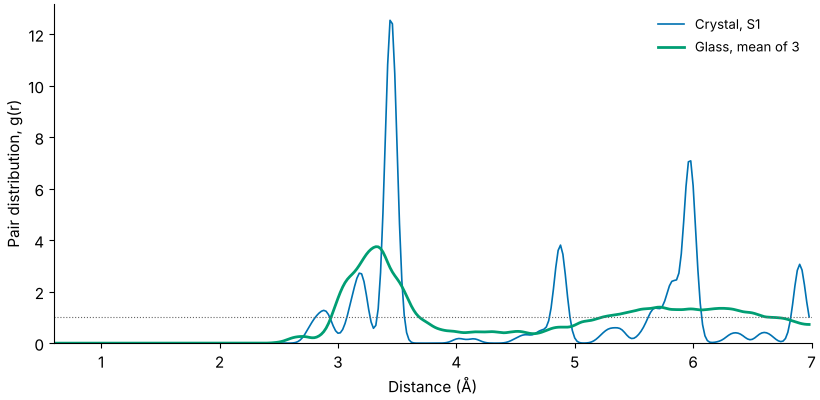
The pair distribution of all atoms in S1 and in the cooled glasses, broadened by 0.05 Å.

Each close polymorph's matches follow. Planes are indexed in the conventional cell on the first line, and a positive strain stretches the film.

```
F3: P4mm, a b c 3.386 3.386 54.788, angles 90.0 90.0 90.0, from DFT, at this ordering's positions with shared sites taken as one
substrates that match: 0 of 29
```

```
F1: P4/nmm, a b c 3.448 3.448 106.591, angles 90.0 90.0 90.0, unrelaxed in DFT, at this ordering's positions with shared sites taken as one
substrates that match: 0 of 29
```

```
S87: Cm, a b c 4.900 4.900 105.889, angles 90.0 90.0 90.0, unrelaxed in DFT
substrate  face        film plane  cells, film:substrate  area (Å²)  film's strains (%)
Au         (1 1 1)     (0 0 1)                       3:5       36.4  +2.55 -1.32
substrates that match: 1 of 29
```

```
F2: P4/mmm, a b c 3.444 3.444 106.831, angles 90.0 90.0 90.0, from the potential, at this ordering's positions with shared sites taken as one
substrate  face        film plane  cells, film:substrate  area (Å²)  film's strains (%)
Au         (1 1 1)     (0 0 1)                       3:5       35.8  +2.30 -1.56
substrates that match: 1 of 29
```

```
S64: Pm, a b c 3.468 3.468 105.688, angles 90.0 90.0 90.0, from the potential
substrate  face        film plane  cells, film:substrate  area (Å²)  film's strains (%)
Au         (1 1 1)     (0 0 1)                       3:5       35.8  +1.60 -2.24
substrates that match: 1 of 29
```

```
S83: Cm, a b c 4.902 4.902 105.825, angles 90.0 90.0 90.0, from the potential
substrate  face        film plane  cells, film:substrate  area (Å²)  film's strains (%)
Au         (1 1 1)     (0 0 1)                       3:5       35.8  +1.64 -2.20
substrates that match: 1 of 29
```

```
S84: P4mm, a b c 3.430 3.430 107.641, angles 90.0 90.0 90.0, from the potential
substrate  face        film plane  cells, film:substrate  area (Å²)  film's strains (%)
Au         (1 1 1)     (0 0 1)                       3:5       35.8  +2.69 -1.18
substrates that match: 1 of 29
```

```
S85: Pm, a b c 3.463 3.464 105.952, angles 90.0 90.0 90.0, from the potential
substrate  face        film plane  cells, film:substrate  area (Å²)  film's strains (%)
Au         (1 1 1)     (0 0 1)                       3:5       35.8  +1.71 -2.13
substrates that match: 1 of 29
```

Those substrates' conventional cells, in Å, as relaxed in r²SCAN+rVV10:
```
Au       Fm-3m     4.103 4.103 4.103
```

Those substrates' conventional cells, in Å, as relaxed in the learned potential:
```
Au       Fm-3m     4.068 4.068 4.068
```
